# Inelastic neutron scattering: Cs5NaSb2O8, polymorph F2-1

The nominal charges in Cs5NaSb2O8 are Cs +1, Na +1, Sb +5 and O -2.

The phonons here are calculated in the learned interatomic potential that was used for the structure search.

A neutron that creates a phonon loses that phonon's energy, so the scattering at each momentum transfer Q maps the spectrum. For one mode of angular frequency ω and eigenvector e, the strength is |Σ b·exp(−Q·U·Q/2)·(Q·e)/√m|²·(n + 1)·ħ/(2ω). Σ runs over the primitive cell's N atoms, b is the natural element's coherent scattering length in pymatgen's table, U the atom's mean square displacement, m its mass and n the mode's occupation. The dynamical matrix is taken at Q with the atoms' positions in its phases, so e already holds the phase factor through which the atoms interfere. S(Q, E) is the sum of the strengths in an energy bin, averaged over the directions of Q, and divided by N and by the bin's width. Modes under 0.1 THz are left out.

## Polymorph F2-1

The phonons are the learned potential's, from a supercell of 320 atoms. In each of 40 shells of Q, 0.25 1/Å thick, 100 vectors were drawn at random. The table gives S(Q, E) in thousandths of fm² per meV and atom, averaged over ranges of Q in 1/Å. Empty rows are skipped. Below the optical modes the scattering comes from few of the vectors, and is the least sure. Warming fills the low modes, but its thermal factor also weakens every one-phonon line, so the warm spectrum can lie under the cold one at high energies.

| Energy (meV) | 20 K, Q 0 to 2 | 20 K, Q 2 to 4 | 20 K, Q 4 to 6 | 20 K, Q 6 to 8 | 20 K, Q 8 to 10 | 300 K, Q 2 to 10 |
| --- | --- | --- | --- | --- | --- | --- |
| 0.0 to 2.5 | 3.7 | 42.4 | 97.6 | 197.2 | 245.3 | 398.8 |
| 2.5 to 5.0 | 5.8 | 66.2 | 162.8 | 293.8 | 377.8 | 420.3 |
| 5.0 to 7.5 | 6.8 | 63.9 | 159.6 | 282.5 | 400.0 | 314.6 |
| 7.5 to 10.0 | 5.8 | 48.6 | 122.1 | 215.6 | 289.9 | 175.3 |
| 10.0 to 12.5 | 8.0 | 57.2 | 140.2 | 234.7 | 311.0 | 151.2 |
| 12.5 to 15.0 | 6.8 | 48.7 | 121.1 | 210.7 | 269.0 | 118.1 |
| 15.0 to 17.5 | 4.6 | 34.9 | 86.0 | 146.0 | 192.0 | 73.9 |
| 17.5 to 20.0 | 0.9 | 7.2 | 16.9 | 28.8 | 39.6 | 13.2 |
| 22.5 to 25.0 | 0.9 | 4.8 | 12.1 | 20.6 | 29.9 | 10.4 |
| 25.0 to 27.5 | 1.0 | 6.3 | 16.4 | 27.9 | 36.2 | 11.3 |
| 27.5 to 30.0 | 1.4 | 9.2 | 22.3 | 34.4 | 46.7 | 12.7 |
| 30.0 to 32.5 | 3.7 | 22.1 | 51.7 | 86.9 | 113.5 | 25.7 |
| 32.5 to 35.0 | 2.2 | 14.1 | 33.9 | 54.4 | 68.4 | 15.3 |
| 35.0 to 37.5 | 2.7 | 17.9 | 41.8 | 72.1 | 93.5 | 20.5 |
| 37.5 to 40.0 | 1.8 | 11.7 | 28.9 | 46.9 | 59.0 | 13.7 |
| 40.0 to 42.5 | 1.4 | 8.1 | 19.1 | 30.7 | 42.1 | 9.0 |
| 42.5 to 45.0 | 0.5 | 2.4 | 5.4 | 9.0 | 12.9 | 2.5 |
| 87.4 to 89.9 | 0.7 | 5.7 | 14.6 | 23.8 | 36.0 | 8.3 |
| 89.9 to 92.4 | 2.4 | 13.9 | 35.0 | 57.9 | 84.3 | 18.2 |
| 92.4 to 94.9 | 0.9 | 4.9 | 12.6 | 20.9 | 31.5 | 6.1 |
| 94.9 to 97.4 | 0.3 | 1.4 | 3.3 | 5.9 | 8.4 | 1.5 |

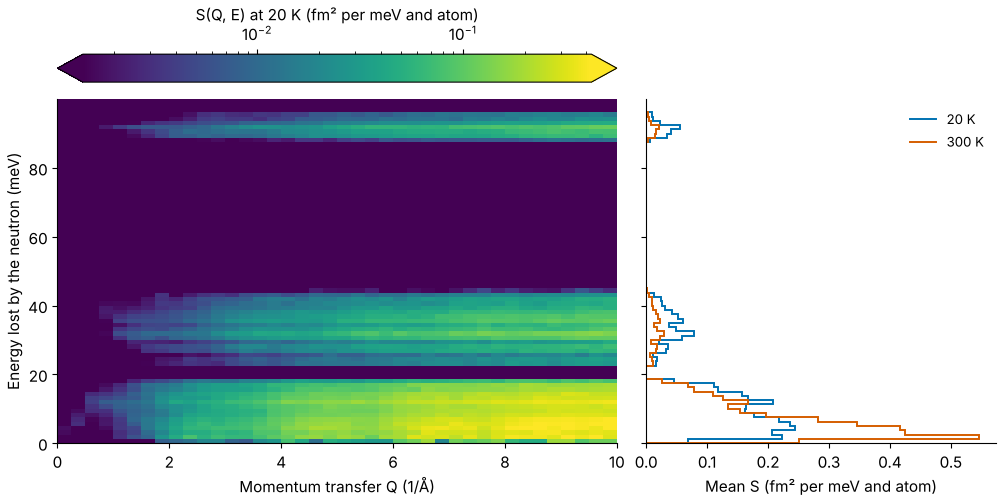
The coherent one-phonon scattering by a powder of F2-1 at 20 K (left, on a logarithmic scale), and its mean over Q from 2 to 10 1/Å at two temperatures (right). The speckle comes from sampling 100 vectors in each shell of Q.

These are the peaks of the mean spectrum at 20 K. A peak is a bin, 1.25 meV wide, that stands over three combined standard errors above the dip between it and any higher one. The search starts after the first bin that lies wholly above 0.1 THz, and at most the ten highest are listed.

| Energy (meV) | THz | S (fm² per meV and atom) | Standard error of S over ten batches of directions |
| --- | --- | --- | --- |
| 4.4 | 1.06 | 0.2438 | ±0.0028 |
| 11.9 | 2.87 | 0.2077 | ±0.0017 |
| 24.4 | 5.89 | 0.0171 | ±0.0005 |
| 28.1 | 6.80 | 0.0359 | ±0.0006 |
| 31.9 | 7.70 | 0.0792 | ±0.0008 |
| 35.6 | 8.61 | 0.0601 | ±0.0010 |
| 91.8 | 22.20 | 0.0551 | ±0.0003 |

## Limits

As a test, six supercells were drawn from the harmonic phonons' own distribution of displacements, with zero-point motion. This is the rms force that the harmonic constants miss in them, as a share of the whole, at the first of 100, 300 and 600 K where it passes 40%. A large share need not shift an element's mean frequency much.

| T (K) | All atoms of F2-1 | O | Na | Sb | Cs |
| --- | --- | --- | --- | --- | --- |
| 300 | 45% | 54% | 35% | 29% | 54% |

The bars cover the sampling alone. Incoherent scattering, absorption, scattering by several phonons and the modes' widths are left out, as is which Q and E an instrument can reach. With the force constants interpolated between the supercell's own wave vectors, F2-1 has imaginary modes down to 0.16i THz, which are left out of any sum that meets them. At q = (−1/6, −1/18, 1/9) in the conventional cell's reciprocal axes, interpolation gives 0.16i THz, and a supercell that holds that wave vector gives 0.23 THz. So that mode is an artefact of the interpolation. In F2-1 45% of the rms force at 300 K isn't harmonic, so its values at that temperature and above are rough. No separate long-range electric term is added to the phonons, so the splitting of longitudinal from transverse optical modes is missing at Γ and rough near it.
